# Local structure and the atoms' vibrations: TiRe6Si2O18, polymorph S1

The nominal charges in TiRe6Si2O18 are Ti +4, Re +4, Si +4 and O -2.

The phonons here are calculated in the learned interatomic potential that was used for the structure search.

Total scattering and X-ray absorption fine structure see distances between atoms, blurred by vibration. Neighbours tend to move together, so the blur is less than their separate motions would give. For two atoms joined by the unit vector d, the mean square relative displacement is σ² = d·U₁·d + d·U₂·d − 2⟨(d·u₁)(d·u₂)⟩, where U is an atom's own mean square displacement and the last term is summed over all the phonons with their phases.

Polymorph S1's values are those of ordering S1 (P-31m, 27 atoms) alone. It stands for 100% of the weight at 300 K, which is its own and that of any other orderings that weren't calculated and are assigned to it. It is periodic, so disorder among the sites isn't included.

## Polymorph S1

The phonons are the learned potential's, from a supercell of 3483 atoms and a mesh of 12×12×4 wave vectors. Distances are those of its static structure, with no thermal expansion.

### Near contacts

Each row is a set of contacts that symmetry makes equal, in the first shell of its two elements. Two elements are listed if their shortest distance is within 1.25 times the larger of their nearest-neighbour distances. A shell ends at the widest gap in their distances that begins within 1.35 times the shortest. σ² is in Å². The last column is the share of the two atoms' separate motion at 300 K that their moving together removes.

| Pair | Length (Å) | In the primitive cell | σ² at 20 K | σ² at 100 K | σ² at 200 K | σ² at 300 K | σ² at 450 K | σ² at 600 K | Correlation |
| --- | --- | --- | --- | --- | --- | --- | --- | --- | --- |
| Si–O | 1.752 | 6 | 0.0024 | 0.0024 | 0.0025 | 0.0027 | 0.0032 | 0.0038 | 38% |
| Si–O | 1.763 | 6 | 0.0024 | 0.0024 | 0.0025 | 0.0028 | 0.0033 | 0.0040 | 36% |
| Ti–O | 1.928 | 6 | 0.0025 | 0.0026 | 0.0029 | 0.0033 | 0.0042 | 0.0053 | 35% |
| Re–O | 1.993 | 12 | 0.0020 | 0.0020 | 0.0021 | 0.0023 | 0.0029 | 0.0035 | 48% |
| Re–O | 2.002 | 12 | 0.0018 | 0.0018 | 0.0019 | 0.0021 | 0.0026 | 0.0031 | 46% |
| Re–O | 2.006 | 12 | 0.0018 | 0.0018 | 0.0019 | 0.0022 | 0.0026 | 0.0032 | 48% |

Where a shell is narrow, a measurement sees its thermal σ² and the static variance of its lengths added together. By kind, and split at any gap of over 0.2 Å, these are:

| Pair | Contacts in the primitive cell | Mean length (Å) | Static variance (Å²) | Thermal σ² at 20 K (Å²) | At 300 K | Range of lengths (Å) | Range of σ² at 300 K |
| --- | --- | --- | --- | --- | --- | --- | --- |
| Si–O | 12 | 1.758 | 0.0000 | 0.0024 | 0.0027 | 1.752 to 1.763 | 0.0027 to 0.0028 |
| Ti–O | 6 | 1.928 | 0.0000 | 0.0025 | 0.0033 | 1.928 to 1.928 | 0.0033 to 0.0033 |
| Re–O | 36 | 2.000 | 0.0000 | 0.0019 | 0.0022 | 1.993 to 2.006 | 0.0021 to 0.0023 |

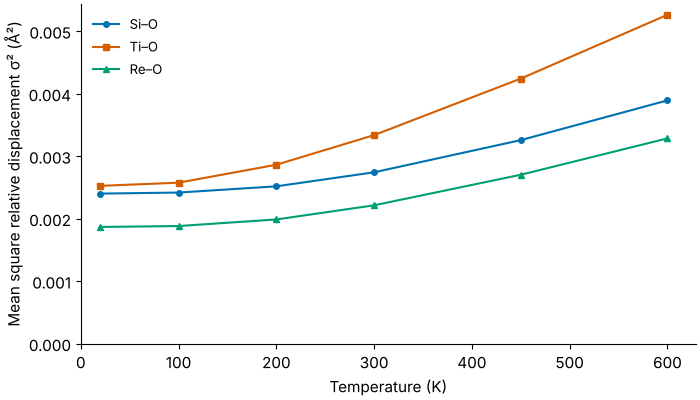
The mean σ² of each kind of near contact in S1. A stiff bond has a small value that rises slowly.

### Pair distribution

Every pair within 13.5 Å adds a Gaussian of variance σ² at its distance. With ρᵢⱼ(r) the pairs of two elements per Å and per atom, each counted from both of its atoms, ρ the atoms per Å³ and w an element's weight, G(r) = Σ wᵢ·wⱼ·ρᵢⱼ(r)/(⟨w⟩²·r) − 4πr·ρ. Here ρ = 1/9.464. For X-rays w is taken as the atomic number, and for neutrons it is the natural element's scattering length in pymatgen's table. That length is negative for Ti, whose pairs with the other elements give negative peaks. At 300 K, in 1/Å²:

| r (Å) | X-rays | neutrons |
| --- | --- | --- |
| 1.20 | −1.59 | −1.59 |
| 1.30 | −1.73 | −1.73 |
| 1.40 | −1.86 | −1.86 |
| 1.50 | −1.99 | −1.99 |
| 1.60 | −2.12 | −2.09 |
| 1.70 | −1.82 | −0.83 |
| 1.80 | −1.81 | −0.72 |
| 1.90 | −0.75 | −1.44 |
| 2.00 | 9.42 | 13.13 |
| 2.10 | −1.55 | −1.11 |
| 2.20 | −2.92 | −2.92 |
| 2.30 | −3.04 | −2.96 |
| 2.40 | −2.97 | −1.40 |
| 2.50 | −2.80 | 0.84 |
| 2.60 | 3.17 | 0.96 |
| 2.70 | 14.70 | 5.94 |
| 2.80 | −2.73 | 2.98 |
| 2.90 | −3.41 | −0.27 |
| 3.00 | −3.75 | −2.14 |
| 3.10 | −3.90 | −3.66 |
| 3.20 | −1.29 | −0.32 |
| 3.30 | 0.54 | 2.18 |
| 3.40 | −0.84 | −1.25 |
| 3.50 | 3.44 | 0.69 |
| 3.60 | 3.42 | −1.62 |
| 3.70 | −1.28 | −1.58 |
| 3.80 | −4.27 | −2.13 |
| 3.90 | −3.77 | −1.99 |
| 4.00 | −3.58 | −1.25 |
| 4.10 | −2.71 | −1.24 |
| 4.20 | −0.99 | 0.76 |
| 4.30 | 0.01 | 1.76 |
| 4.40 | 0.97 | 1.19 |
| 4.50 | 1.20 | 1.80 |
| 4.60 | 17.14 | 7.51 |
| 4.70 | 2.26 | 4.39 |
| 4.80 | −4.01 | −0.71 |
| 4.90 | −3.96 | −4.71 |
| 5.00 | −6.12 | −5.74 |
| 5.10 | −2.13 | −1.10 |
| 5.20 | 9.54 | 4.66 |
| 5.30 | 5.25 | 3.92 |
| 5.40 | −0.11 | −0.30 |
| 5.50 | −2.02 | −1.42 |
| 5.60 | 0.82 | −0.17 |
| 5.70 | −1.19 | −0.25 |
| 5.80 | 1.57 | 0.08 |
| 5.90 | −2.11 | −3.00 |
| 6.00 | −6.49 | −3.74 |
| 6.10 | −7.44 | −4.35 |
| 6.20 | −7.05 | −5.20 |
| 6.30 | −2.93 | −1.01 |
| 6.40 | 17.12 | 8.09 |
| 6.50 | 3.01 | 2.11 |
| 6.60 | −4.12 | −2.02 |
| 6.70 | 4.19 | 1.39 |
| 6.80 | 0.77 | 3.43 |
| 6.90 | 1.51 | 3.61 |
| 7.00 | 10.47 | 6.88 |
| 7.10 | 6.04 | 6.72 |
| 7.20 | −1.71 | 1.69 |
| 7.30 | −2.82 | −2.72 |
| 7.40 | 4.45 | −2.18 |
| 7.50 | −1.43 | −5.78 |
| 7.60 | −5.70 | −4.29 |
| 7.70 | −6.92 | −5.04 |
| 7.80 | −7.46 | −6.04 |
| 7.90 | −5.70 | −3.94 |
| 8.00 | 6.18 | 2.73 |

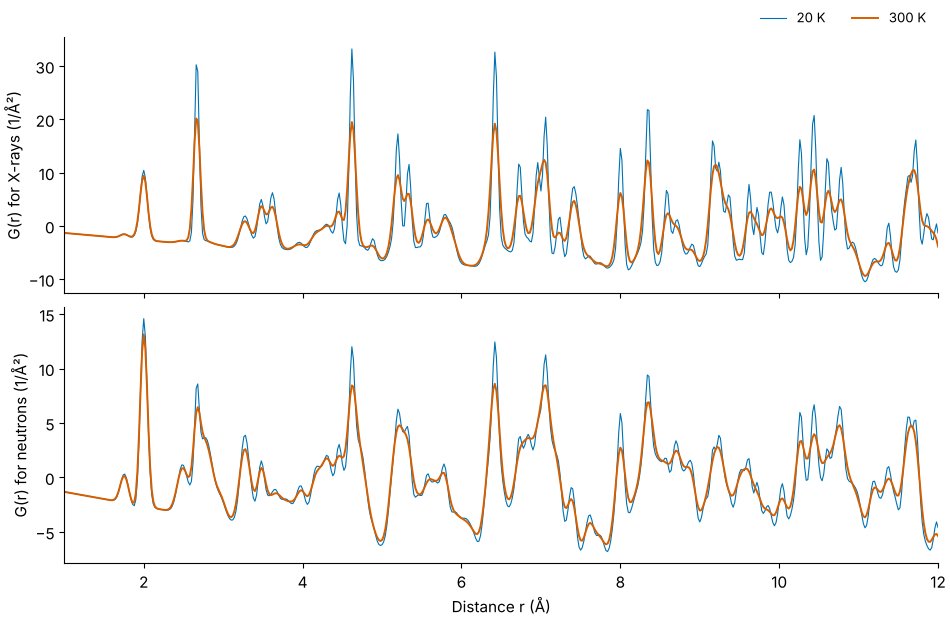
The reduced pair distribution function of S1 at 20 and 300 K, weighted for X-rays and for neutrons. The peaks' widths come from harmonic vibration alone, with no instrument's blur.

### Kinetic energies and isotopes

An atom's kinetic energy K is half of its share of every mode's energy, and its mean force constant is its mass times its mean square angular frequency. K exceeds the classical 3kT/2 by an amount that, when hot, goes as the force constant over the mass, so among one element's sites the stiffest draws the heavy isotopes most. Modes too soft to count elsewhere are given their classical energy here. For a nominal isotope one unit heavier than the element's mean mass m, whether or not it has one, ln β = (K/kT − 3/2)/(m + 1), to first order in the mass. For the first site below at 300 K that is (58.562/25.852 − 1.5)/(16.00 + 1) = 45.02×10⁻³. Between two phases at equilibrium the difference of their 1000 ln β is the vibrational part of the fractionation, per thousand. In the heaviest elements the nucleus's size matters more.

| Element | Atoms | Nearest neighbour (Å) | K at 20 K (meV) | K at 300 K | K at 600 K | Force constant (N/m) | 1000 ln β at 300 K | At 600 K |
| --- | --- | --- | --- | --- | --- | --- | --- | --- |
| O | 6 | 1.928 | 48.689 | 58.562 | 88.467 | 288 | 45.02 | 12.41 |
| O | 6 | 1.752 | 53.771 | 62.374 | 90.800 | 352 | 53.69 | 15.07 |
| O | 6 | 1.763 | 53.970 | 62.405 | 90.791 | 351 | 53.76 | 15.06 |
| Si | 2 | 1.752 | 46.340 | 56.386 | 87.085 | 437 | 23.42 | 6.34 |
| Ti | 1 | 1.928 | 28.026 | 45.833 | 81.220 | 282 | 5.58 | 1.45 |
| Re | 2 | 2.002 | 20.958 | 43.343 | 79.957 | 723 | 0.94 | 0.25 |
| Re | 4 | 1.993 | 20.289 | 43.143 | 79.847 | 689 | 0.90 | 0.24 |

## Limits

The motion is harmonic, so the peaks are symmetric. These values have no error bar of their own. No separate long-range electric term is added to the phonons, so the splitting of longitudinal from transverse optical modes is missing at Γ and rough near it.
